# The vibrations of BaReMo5

BaReMo5 is treated as an alloy, with no charges. These are the harmonic vibrations of its low states, in a learned interatomic potential.

## S1, at 0.0 meV/atom

Harmonic phonons, in a supercell of 168 atoms: the mean frequency is 4.97 THz and the highest 8.28 THz.
At the few wave vectors tested for instability, no mode lies below 0.3i THz.
The zero-point energy is 30.8 meV/atom. The vibrational free energy is -24.1 meV/atom at 300 K and -334.2 at 900 K, with entropies of 4.11 and 7.33 k per atom.

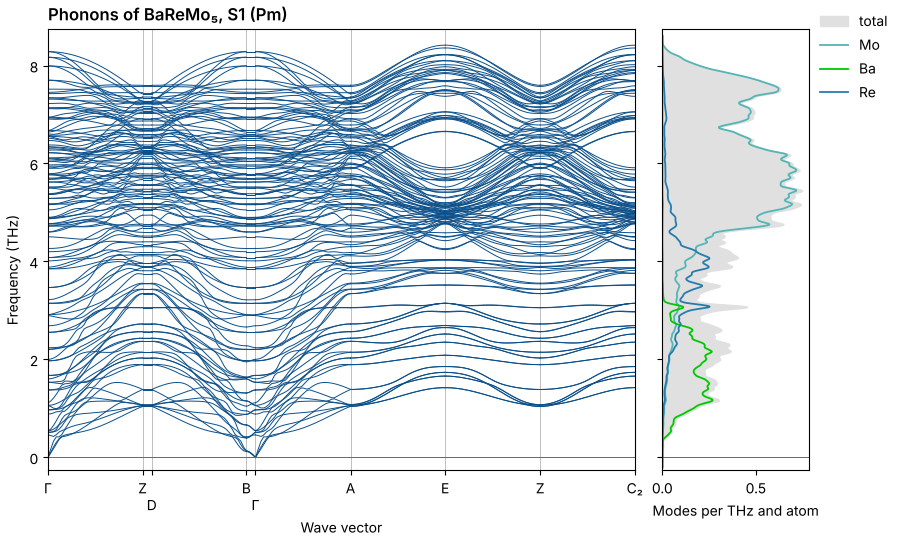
The phonon dispersion of S1, the lowest state, and its density of states by element, from finite displacements in a supercell of 1344 atoms in the learned potential, with no splitting of longitudinal and transverse optical modes at Γ. No branch is imaginary. The top tenth of the frequency range, which ends near 8.4 THz, is 99% Mo by kinetic energy, and the lowest 15% of the modes are 79% Ba.

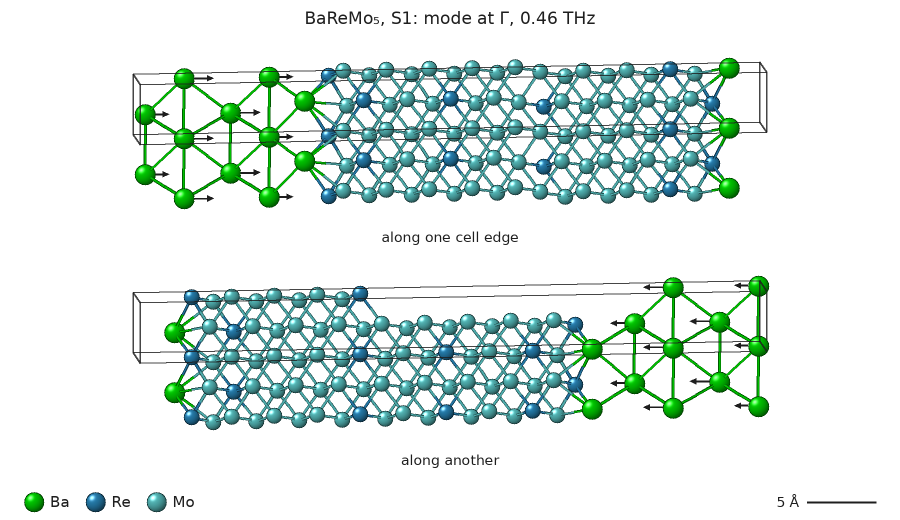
The lowest optical mode at Γ, in S1: 0.46 THz (15 cm⁻¹). By kinetic energy it is 88% Ba. The arrows give the atoms' displacements, much enlarged and seen along two edges of the cell. Those under 15% of the largest are left out.

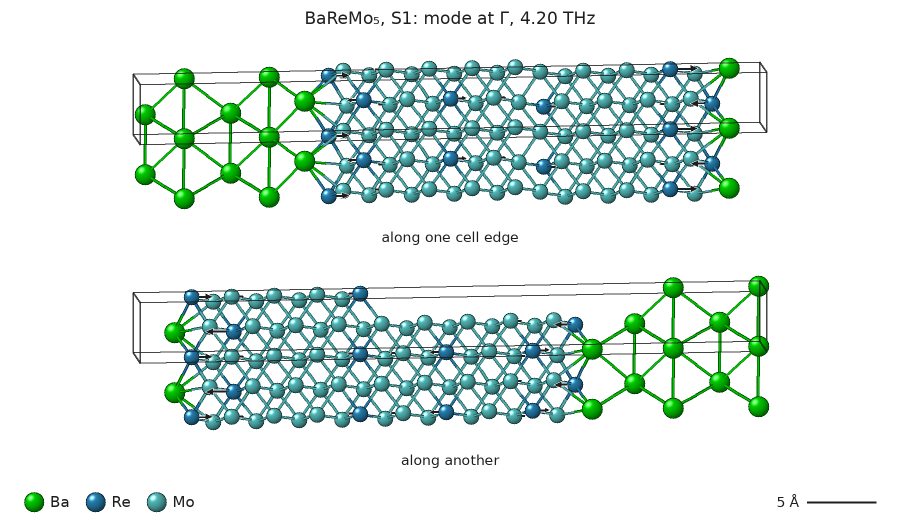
The mode at Γ in which Re carries most of the motion, in S1: 4.20 THz (140 cm⁻¹). By kinetic energy it is 89% Re and 10% Mo. The arrows give the atoms' displacements, much enlarged and seen along two edges of the cell. Those under 15% of the largest are left out.

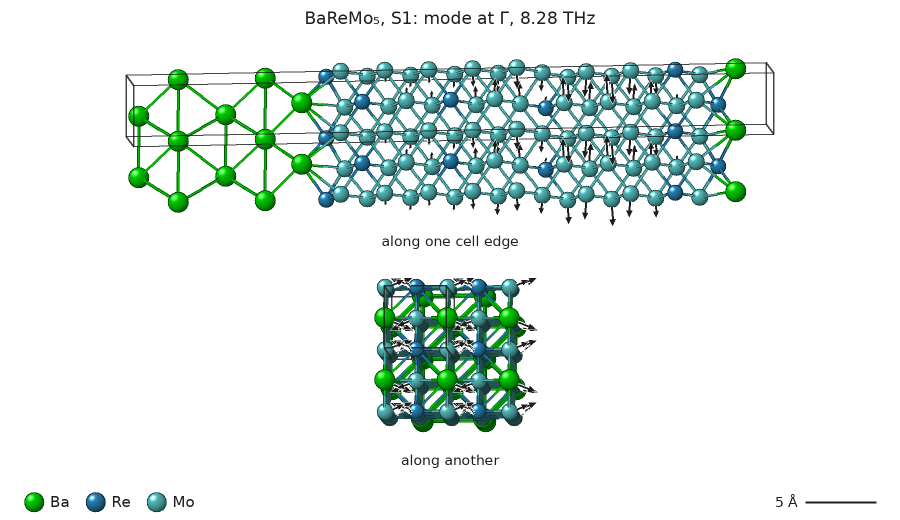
The highest mode at Γ, in S1: 8.28 THz (276 cm⁻¹). By kinetic energy it is 98% Mo. The arrows give the atoms' displacements, much enlarged and seen along two edges of the cell. Those under 15% of the largest are left out.
